# Carrier masses: MnAsTe4F, polymorph S1

The bands are VASP's, in r²SCAN, with a Hubbard U where the polymorph has one.

The nominal charges in MnAsTe4F are Mn +4, As +5, Te -2 and F -1.

## Carrier masses of MnAsTe4F (S1)

The values are those of state S1, which stands for the polymorph.

### The bands

The cell, in Å, is the one relaxed in r²SCAN+rVV10, with 14 atoms. Tensors below are in its Cartesian frame, directions in square brackets are the nearest short multiples of its vectors, within 8°, and k-points are fractions of its reciprocal vectors.

```
    0.0000    -4.0531     0.0000
   -9.8094     0.0000    -0.0229
    4.3647     0.0000    -9.3615
```

The density was found in r²SCAN+U without spin–orbit coupling, in VASP, with plane waves to 500 eV on a 6×3×3 mesh. rVV10, which serves the forces, is left out. U − J is 1.9 eV on Mn d, as fixed by matching HSE06's moment in this compound. In the run that relaxed it, with no Hubbard term, the cell was a metal. The moments were started opposed, as in the lowest of the calculated orders that fit this cell, with a net 0 μB, and the cell ended with 0.0. That state is kept at every temperature.

VASP printed these iterations, with the energy, its change and the residuals:

```
       N       E                     dE             d eps       ncg     rms          rms(c)
DAV:   1     0.151809453283E+04    0.15181E+04   -0.50260E+04 11160   0.379E+03
DAV:   2     0.449024917462E+02   -0.14732E+04   -0.13812E+04 10827   0.139E+03
DAV:   3    -0.277869513122E+03   -0.32277E+03   -0.30876E+03 12150   0.369E+02
DAV:   4    -0.309189836684E+03   -0.31320E+02   -0.30327E+02 11322   0.106E+02
DAV:   5    -0.310759914979E+03   -0.15701E+01   -0.15309E+01 11133   0.274E+01
DAV:   6    -0.310894288163E+03   -0.13437E+00   -0.13220E+00 10836   0.840E+00    0.368E+01
DAV:   7    -0.278732732403E+03    0.32162E+02   -0.93948E+01 11250   0.101E+02    0.192E+01
DAV:   8    -0.279644349243E+03   -0.91162E+00   -0.46370E+00 12285   0.219E+01    0.135E+01
DAV:   9    -0.279618558497E+03    0.25791E-01   -0.37967E+00 11043   0.272E+01    0.702E+00
DAV:  10    -0.279720176447E+03   -0.10162E+00   -0.84521E-01 11790   0.633E+00    0.563E+00
DAV:  11    -0.279753269747E+03   -0.33093E-01   -0.17533E-01 11151   0.501E+00    0.246E+00
DAV:  12    -0.279757485217E+03   -0.42155E-02   -0.81903E-02 11961   0.264E+00    0.460E-01
DAV:  13    -0.279759307200E+03   -0.18220E-02   -0.10199E-02 10809   0.174E+00    0.258E-01
DAV:  14    -0.279760067836E+03   -0.76064E-03   -0.29869E-03 10530   0.860E-01    0.161E-01
DAV:  15    -0.279759994998E+03    0.72839E-04   -0.81582E-04 11376   0.474E-01    0.102E-01
DAV:  16    -0.279760017250E+03   -0.22252E-04   -0.57733E-04  9468   0.566E-01    0.572E-02
DAV:  17    -0.279759977437E+03    0.39813E-04   -0.22905E-04  8919   0.141E-01    0.315E-02
DAV:  18    -0.279759966652E+03    0.10785E-04   -0.26707E-05  5193   0.184E-01    0.213E-02
DAV:  19    -0.279759962760E+03    0.38913E-05   -0.20752E-05  4482   0.159E-01    0.110E-02
DAV:  20    -0.279759977312E+03   -0.14551E-04   -0.42561E-05  4914   0.695E-02    0.846E-03
DAV:  21    -0.279759979247E+03   -0.19351E-05   -0.87675E-06  4257   0.637E-02
   1 F= -.27975998E+03 E0= -.27975998E+03  d E =-.235163E-08  mag=    -0.0000
```

Transport needs the bands' slopes within a few kT of each edge, which a uniform mesh smooths over where a valley is narrow. So the levels were found on a 10×6×6 mesh, and its spacing was then halved, up to three times, wherever a band bends sharply near an edge. That gave 370 distinct k-points, 120 of them on the uniform mesh. 12 valence and 4 conduction levels come within 1.2 eV of the edges, and BoltzTraP2 fitted each by a Fourier series that reaches 208 Å in real space. The density, the levels and the fit took 1074 s on 60 CPUs (AMD EPYC).

These are the levels in eV that VASP returned at the 160 k-points that come nearest to either edge, with the nearest first. V1 is the highest valence level and C1 the lowest conduction level.

| k | V3 | V2 | V1 | C1 | C2 | C3 |
| --- | --- | --- | --- | --- | --- | --- |
| (0, 0.333, −0.458) | 4.7981 | 5.0820 | 5.0820 | 5.2058 | 5.2058 | 5.8411 |
| (0, 0.125, 0.333) | 4.5415 | 5.1412 | 5.1412 | 5.3147 | 5.3147 | 5.8897 |
| (0, 0.167, 0.333) | 4.5430 | 5.1403 | 5.1403 | 5.3341 | 5.3341 | 5.8944 |
| (0, 0.167, −0.417) | 4.7183 | 5.0933 | 5.0933 | 5.2083 | 5.2083 | 5.8377 |
| (0, 0.292, −0.458) | 4.7990 | 5.0735 | 5.0735 | 5.2093 | 5.2093 | 5.8359 |
| (0, 0.208, −0.417) | 4.7369 | 5.0863 | 5.0863 | 5.2107 | 5.2107 | 5.8432 |
| (0, 0.5, 0.5) | 4.7955 | 5.0810 | 5.0810 | 5.2120 | 5.2120 | 5.8456 |
| (0, 0.208, 0.292) | 4.5184 | 5.1356 | 5.1356 | 5.3582 | 5.3582 | 5.9349 |
| (0, 0.375, −0.458) | 4.7949 | 5.0791 | 5.0791 | 5.2133 | 5.2133 | 5.8458 |
| (0, 0.25, 0.292) | 4.5187 | 5.1322 | 5.1322 | 5.3692 | 5.3692 | 5.9419 |
| (0, 0.083, 0.333) | 4.5389 | 5.1317 | 5.1317 | 5.3025 | 5.3025 | 5.8868 |
| (0, 0.458, 0.5) | 4.7999 | 5.0746 | 5.0746 | 5.2167 | 5.2167 | 5.8449 |
| (0, 0.208, 0.333) | 4.5433 | 5.1302 | 5.1302 | 5.3570 | 5.3570 | 5.9008 |
| (0, 0.125, −0.417) | 4.6965 | 5.0911 | 5.0911 | 5.2184 | 5.2184 | 5.8331 |
| (0, 0.25, −0.458) | 4.7961 | 5.0574 | 5.0574 | 5.2211 | 5.2211 | 5.8305 |
| (0.025, 0.125, 0.333) | 4.5806 | 5.1257 | 5.1257 | 5.3244 | 5.3244 | 5.8924 |
| (0.025, 0.208, 0.292) | 4.5522 | 5.1256 | 5.1256 | 5.3639 | 5.3639 | 5.9263 |
| (0, 0.167, 0.292) | 4.5167 | 5.1252 | 5.1252 | 5.3541 | 5.3541 | 5.9296 |
| (0, 0.042, 0.375) | 4.5608 | 5.1250 | 5.1250 | 5.2723 | 5.2723 | 5.8529 |
| (0.025, 0.167, 0.333) | 4.5855 | 5.1250 | 5.1250 | 5.3404 | 5.3404 | 5.8918 |
| (0, 0, 0.375) | 4.5645 | 5.1242 | 5.1242 | 5.2523 | 5.2523 | 5.8526 |
| (0, 0.25, −0.417) | 4.7520 | 5.0713 | 5.0713 | 5.2242 | 5.2242 | 5.8493 |
| (0, 0.083, 0.375) | 4.5629 | 5.1204 | 5.1204 | 5.2976 | 5.2976 | 5.8551 |
| (0.025, 0.25, 0.292) | 4.5571 | 5.1201 | 5.1201 | 5.3748 | 5.3748 | 5.9267 |
| (0.025, 0.167, 0.292) | 4.5494 | 5.1200 | 5.1200 | 5.3574 | 5.3574 | 5.9268 |
| (0, 0.417, 0.5) | 4.8110 | 5.0578 | 5.0578 | 5.2285 | 5.2285 | 5.8428 |
| (0, 0.417, −0.458) | 4.7913 | 5.0659 | 5.0659 | 5.2291 | 5.2291 | 5.8496 |
| (0.025, 0.083, 0.333) | 4.5787 | 5.1189 | 5.1189 | 5.3127 | 5.3127 | 5.8944 |
| (0.025, 0.208, 0.333) | 4.5930 | 5.1168 | 5.1168 | 5.3587 | 5.3587 | 5.8925 |
| (0, 0.042, −0.375) | 4.5909 | 5.1148 | 5.1148 | 5.2420 | 5.2420 | 5.8540 |
| (0, 0.292, 0.292) | 4.5177 | 5.1138 | 5.1138 | 5.3860 | 5.3860 | 5.9502 |
| (0, 0.292, 0.25) | 4.4922 | 5.1135 | 5.1135 | 5.3784 | 5.3784 | 5.9845 |
| (0, 0.042, 0.333) | 4.5355 | 5.1122 | 5.1122 | 5.2988 | 5.2988 | 5.8859 |
| (0, 0.125, 0.375) | 4.5641 | 5.1121 | 5.1121 | 5.3243 | 5.3243 | 5.8589 |
| (0, 0.25, 0.333) | 4.5425 | 5.1120 | 5.1120 | 5.3806 | 5.3806 | 5.9083 |
| (0, 0.25, 0.25) | 4.4920 | 5.1119 | 5.1119 | 5.3813 | 5.3813 | 5.9772 |
| (0, 0.083, −0.417) | 4.6725 | 5.0840 | 5.0840 | 5.2371 | 5.2371 | 5.8298 |
| (0, 0.208, −0.458) | 4.7885 | 5.0391 | 5.0391 | 5.2375 | 5.2375 | 5.8252 |
| (0.025, 0.25, 0.25) | 4.5292 | 5.1095 | 5.1095 | 5.3870 | 5.3870 | 5.9606 |
| (0.025, 0.333, −0.458) | 4.8171 | 5.0408 | 5.0408 | 5.2406 | 5.2406 | 5.8786 |
| (0.025, 0.042, 0.375) | 4.6234 | 5.1075 | 5.1075 | 5.2882 | 5.2882 | 5.8631 |
| (0.025, 0.292, −0.458) | 4.8173 | 5.0402 | 5.0402 | 5.2411 | 5.2411 | 5.8710 |
| (0.025, 0.083, 0.375) | 4.6237 | 5.1068 | 5.1068 | 5.3063 | 5.3063 | 5.8606 |
| (0.025, 0.167, −0.417) | 4.7453 | 5.0643 | 5.0643 | 5.2419 | 5.2419 | 5.8660 |
| (0.025, 0.5, 0.5) | 4.8228 | 5.0312 | 5.0312 | 5.2419 | 5.2419 | 5.8861 |
| (0.025, 0.292, 0.25) | 4.5310 | 5.1058 | 5.1058 | 5.3879 | 5.3879 | 5.9612 |
| (0.025, 0.208, −0.417) | 4.7617 | 5.0570 | 5.0570 | 5.2427 | 5.2427 | 5.8747 |
| (0.025, 0.125, 0.292) | 4.5487 | 5.1052 | 5.1052 | 5.3554 | 5.3554 | 5.9283 |
| (0.025, 0.042, 0.333) | 4.5810 | 5.1048 | 5.1048 | 5.3066 | 5.3066 | 5.8977 |
| (0, 0.083, −0.375) | 4.6210 | 5.0960 | 5.0960 | 5.2434 | 5.2434 | 5.8571 |
| (0.025, 0.458, 0.5) | 4.8261 | 5.0288 | 5.0288 | 5.2438 | 5.2438 | 5.8848 |
| (0, 0.375, 0.5) | 4.8245 | 5.0350 | 5.0350 | 5.2439 | 5.2439 | 5.8396 |
| (0.025, 0.375, −0.458) | 4.8140 | 5.0370 | 5.0370 | 5.2441 | 5.2441 | 5.8846 |
| (0, 0.292, −0.417) | 4.7634 | 5.0521 | 5.0521 | 5.2443 | 5.2443 | 5.8556 |
| (0, 0.125, 0.292) | 4.5138 | 5.1037 | 5.1037 | 5.3560 | 5.3560 | 5.9263 |
| (0.025, 0, 0.375) | 4.6294 | 5.1035 | 5.1035 | 5.2738 | 5.2738 | 5.8673 |
| (0.025, 0.25, −0.458) | 4.8126 | 5.0368 | 5.0368 | 5.2457 | 5.2457 | 5.8624 |
| (0.025, 0.292, 0.292) | 4.5652 | 5.1024 | 5.1024 | 5.3894 | 5.3894 | 5.9281 |
| (0.025, 0.125, 0.375) | 4.6290 | 5.1020 | 5.1020 | 5.3261 | 5.3261 | 5.8598 |
| (0.025, 0.25, 0.333) | 4.6038 | 5.1012 | 5.1012 | 5.3772 | 5.3772 | 5.8944 |
| (0.025, 0.125, −0.417) | 4.7260 | 5.0687 | 5.0687 | 5.2471 | 5.2471 | 5.8575 |
| (0, 0.167, 0.375) | 4.5644 | 5.1006 | 5.1006 | 5.3502 | 5.3502 | 5.8641 |
| (0, 0.458, −0.458) | 4.7908 | 5.0460 | 5.0460 | 5.2486 | 5.2486 | 5.8522 |
| (0.025, 0.208, 0.25) | 4.5295 | 5.0992 | 5.0992 | 5.3919 | 5.3919 | 5.9609 |
| (0.025, 0.25, −0.417) | 4.7740 | 5.0468 | 5.0468 | 5.2493 | 5.2493 | 5.8831 |
| (0.025, 0.417, 0.5) | 4.8345 | 5.0219 | 5.0219 | 5.2493 | 5.2493 | 5.8812 |
| (0.025, 0.417, −0.458) | 4.8118 | 5.0283 | 5.0283 | 5.2512 | 5.2512 | 5.8887 |
| (0, 0.333, 0.25) | 4.4993 | 5.0944 | 5.0944 | 5.3869 | 5.3869 | 5.9932 |
| (0.025, 0.208, −0.458) | 4.8022 | 5.0324 | 5.0324 | 5.2539 | 5.2539 | 5.8531 |
| (0, 0.208, 0.25) | 4.4902 | 5.0942 | 5.0942 | 5.3917 | 5.3917 | 5.9718 |
| (0.025, 0.042, −0.375) | 4.6427 | 5.0942 | 5.0942 | 5.2652 | 5.2652 | 5.8729 |
| (0, 0.125, −0.375) | 4.6521 | 5.0710 | 5.0710 | 5.2540 | 5.2540 | 5.8616 |
| (0.025, 0.167, 0.375) | 4.6386 | 5.0935 | 5.0935 | 5.3456 | 5.3456 | 5.8608 |
| (0, 0.167, −0.458) | 4.7755 | 5.0223 | 5.0223 | 5.2559 | 5.2559 | 5.8206 |
| (0.025, 0.375, 0.5) | 4.8445 | 5.0122 | 5.0122 | 5.2572 | 5.2572 | 5.8755 |
| (0.025, 0.083, −0.417) | 4.7064 | 5.0706 | 5.0706 | 5.2576 | 5.2576 | 5.8497 |
| (0, 0.042, −0.417) | 4.6483 | 5.0758 | 5.0758 | 5.2598 | 5.2598 | 5.8278 |
| (0, 0.333, 0.5) | 4.8362 | 5.0098 | 5.0098 | 5.2603 | 5.2603 | 5.8354 |
| (0.025, 0.292, −0.417) | 4.7817 | 5.0340 | 5.0340 | 5.2603 | 5.2603 | 5.8906 |
| (0.025, 0.458, −0.458) | 4.8151 | 5.0152 | 5.0152 | 5.2608 | 5.2608 | 5.8904 |
| (0, 0.292, 0.333) | 4.5405 | 5.0857 | 5.0857 | 5.4029 | 5.4029 | 5.9166 |
| (0, 0.208, 0.375) | 4.5637 | 5.0856 | 5.0856 | 5.3736 | 5.3736 | 5.8705 |
| (0, 0, 0.333) | 4.5387 | 5.0851 | 5.0851 | 5.3030 | 5.3030 | 5.8870 |
| (0.025, 0.083, −0.375) | 4.6623 | 5.0798 | 5.0798 | 5.2634 | 5.2634 | 5.8797 |
| (0.025, 0, 0.333) | 4.5900 | 5.0847 | 5.0847 | 5.3066 | 5.3066 | 5.9023 |
| (0.025, 0.083, 0.292) | 4.5506 | 5.0837 | 5.0837 | 5.3575 | 5.3575 | 5.9310 |
| (0.025, 0.167, −0.458) | 4.7864 | 5.0286 | 5.0286 | 5.2645 | 5.2645 | 5.8439 |
| (0.025, 0.292, 0.208) | 4.5123 | 5.0828 | 5.0828 | 5.4010 | 5.4010 | 5.9931 |
| (0.05, 0.167, 0.333) | 4.6355 | 5.0822 | 5.0822 | 5.3636 | 5.3636 | 5.9003 |
| (0.025, 0.333, 0.5) | 4.8514 | 5.0020 | 5.0020 | 5.2666 | 5.2666 | 5.8680 |
| (0.025, 0.208, 0.375) | 4.6522 | 5.0809 | 5.0809 | 5.3633 | 5.3633 | 5.8636 |
| (0, 0.333, −0.417) | 4.7708 | 5.0308 | 5.0308 | 5.2674 | 5.2674 | 5.8616 |
| (0.05, 0.25, 0.25) | 4.5770 | 5.0802 | 5.0802 | 5.4096 | 5.4096 | 5.9343 |
| (0.025, 0.125, −0.375) | 4.6854 | 5.0615 | 5.0615 | 5.2680 | 5.2680 | 5.8873 |
| (0, 0.292, 0.208) | 4.4775 | 5.0798 | 5.0798 | 5.3921 | 5.3921 | 6.0187 |
| (0, 0.5, 0.458) | 4.7968 | 5.0223 | 5.0223 | 5.2688 | 5.2688 | 5.8534 |
| (0.025, 0.292, 0.333) | 4.6187 | 5.0777 | 5.0777 | 5.3946 | 5.3946 | 5.8974 |
| (0, 0.167, −0.375) | 4.6817 | 5.0434 | 5.0434 | 5.2708 | 5.2708 | 5.8675 |
| (0.025, 0.042, −0.417) | 4.6896 | 5.0706 | 5.0706 | 5.2720 | 5.2720 | 5.8430 |
| (0.025, 0.5, 0.458) | 4.8253 | 4.9991 | 4.9991 | 5.2720 | 5.2720 | 5.8897 |
| (0.05, 0.25, 0.333) | 4.6656 | 5.0760 | 5.0760 | 5.3702 | 5.3702 | 5.8878 |
| (0, 0.083, 0.292) | 4.5098 | 5.0747 | 5.0747 | 5.3625 | 5.3625 | 5.9251 |
| (0.025, 0.333, −0.417) | 4.7859 | 5.0187 | 5.0187 | 5.2743 | 5.2743 | 5.8967 |
| (0, 0.125, −0.458) | 4.7571 | 5.0092 | 5.0092 | 5.2747 | 5.2747 | 5.8167 |
| (0, 0.292, 0.5) | 4.8430 | 4.9855 | 4.9855 | 5.2764 | 5.2764 | 5.8306 |
| (0.05, 0.167, 0.25) | 4.5743 | 5.0717 | 5.0717 | 5.4105 | 5.4105 | 5.9544 |
| (0.025, 0.292, 0.5) | 4.8514 | 4.9938 | 4.9938 | 5.2766 | 5.2766 | 5.8593 |
| (0.025, 0.125, −0.458) | 4.7672 | 5.0259 | 5.0259 | 5.2767 | 5.2767 | 5.8351 |
| (0.025, 0.25, 0.208) | 4.5163 | 5.0713 | 5.0713 | 5.4170 | 5.4170 | 5.9930 |
| (0.025, 0.167, −0.375) | 4.7085 | 5.0413 | 5.0413 | 5.2777 | 5.2777 | 5.8952 |
| (0, 0, 0.417) | 4.6274 | 5.0682 | 5.0682 | 5.2836 | 5.2836 | 5.8273 |
| (0.05, 0.083, 0.333) | 4.6227 | 5.0676 | 5.0676 | 5.3582 | 5.3582 | 5.9176 |
| (0.05, 0.167, 0.417) | 4.7018 | 5.0670 | 5.0670 | 5.3366 | 5.3366 | 5.8628 |
| (0, 0.167, 0.25) | 4.4870 | 5.0666 | 5.0666 | 5.4054 | 5.4054 | 5.9684 |
| (0, 0.25, 0.375) | 4.5707 | 5.0662 | 5.0662 | 5.3934 | 5.3934 | 5.8777 |
| (0.05, 0.083, 0.417) | 4.6743 | 5.0646 | 5.0646 | 5.3350 | 5.3350 | 5.8629 |
| (0.025, 0.458, 0.458) | 4.8403 | 4.9817 | 4.9817 | 5.2840 | 5.2840 | 5.8865 |
| (0.025, 0.25, 0.375) | 4.6696 | 5.0636 | 5.0636 | 5.3781 | 5.3781 | 5.8679 |
| (0.025, 0.042, −0.333) | 4.6075 | 5.0603 | 5.0603 | 5.3117 | 5.3117 | 5.9080 |
| (0, 0.458, 0.458) | 4.8104 | 4.9967 | 4.9967 | 5.2881 | 5.2881 | 5.8530 |
| (0, 0.25, 0.208) | 4.4781 | 5.0594 | 5.0594 | 5.4152 | 5.4152 | 6.0135 |
| (0.025, 0.083, −0.458) | 4.7480 | 5.0243 | 5.0243 | 5.2894 | 5.2894 | 5.8274 |
| (0.025, 0.375, −0.417) | 4.7889 | 5.0007 | 5.0007 | 5.2895 | 5.2895 | 5.9010 |
| (0.05, 0.042, 0.458) | 4.6814 | 5.0576 | 5.0576 | 5.3292 | 5.3292 | 5.8506 |
| (0.025, 0.042, 0.292) | 4.5574 | 5.0575 | 5.0575 | 5.3631 | 5.3631 | 5.9347 |
| (0, 0.375, −0.417) | 4.7751 | 5.0083 | 5.0083 | 5.2910 | 5.2910 | 5.8670 |
| (0, 0.208, −0.375) | 4.7078 | 5.0160 | 5.0160 | 5.2911 | 5.2911 | 5.8742 |
| (0.025, 0.208, −0.375) | 4.7289 | 5.0208 | 5.0208 | 5.2911 | 5.2911 | 5.9030 |
| (0, 0.25, 0.5) | 4.8421 | 4.9653 | 4.9653 | 5.2916 | 5.2916 | 5.8256 |
| (0, 0.083, −0.458) | 4.7353 | 5.0001 | 5.0001 | 5.2928 | 5.2928 | 5.8139 |
| (0.05, 0, 0.5) | 4.6833 | 5.0551 | 5.0551 | 5.3275 | 5.3275 | 5.8461 |
| (0, 0.083, 0.417) | 4.6110 | 5.0542 | 5.0542 | 5.3290 | 5.3290 | 5.8309 |
| (0.05, 0.167, 0.458) | 4.7202 | 5.0540 | 5.0540 | 5.3291 | 5.3291 | 5.8631 |
| (0.05, 0.25, 0.417) | 4.7408 | 5.0539 | 5.0539 | 5.3361 | 5.3361 | 5.8749 |
| (0.05, 0.042, 0.5) | 4.6866 | 5.0538 | 5.0538 | 5.3274 | 5.3274 | 5.8483 |
| (0, 0.042, −0.333) | 4.5692 | 5.0536 | 5.0536 | 5.3129 | 5.3129 | 5.8900 |
| (0.05, 0, 0.458) | 4.6800 | 5.0535 | 5.0535 | 5.3289 | 5.3289 | 5.8542 |
| (0.025, 0.417, 0.458) | 4.8555 | 4.9661 | 4.9661 | 5.2960 | 5.2960 | 5.8810 |
| (0.025, 0.208, 0.5) | 4.8264 | 4.9887 | 4.9887 | 5.2964 | 5.2964 | 5.8400 |
| (0, 0.333, 0.333) | 4.5704 | 5.0514 | 5.0514 | 5.4227 | 5.4227 | 5.9251 |
| (0.05, 0.333, 0.25) | 4.5943 | 5.0511 | 5.0511 | 5.4158 | 5.4158 | 5.9129 |
| (0.05, 0.083, 0.5) | 4.6965 | 5.0503 | 5.0503 | 5.3273 | 5.3273 | 5.8545 |
| (0.05, 0, 0.417) | 4.6700 | 5.0500 | 5.0500 | 5.3332 | 5.3332 | 5.8763 |
| (0.05, 0.208, 0.458) | 4.7394 | 5.0473 | 5.0473 | 5.3284 | 5.3284 | 5.8737 |
| (0.025, 0.042, −0.458) | 4.7325 | 5.0230 | 5.0230 | 5.3018 | 5.3018 | 5.8214 |
| (0.05, 0.125, 0.5) | 4.7116 | 5.0445 | 5.0445 | 5.3272 | 5.3272 | 5.8643 |
| (0.05, 0.25, 0.167) | 4.5495 | 5.0433 | 5.0433 | 5.4668 | 5.4668 | 5.9720 |
| (0, 0.333, 0.167) | 4.4698 | 5.0432 | 5.0432 | 5.3890 | 5.3890 | 6.0567 |
| (0.025, 0.167, 0.5) | 4.8051 | 4.9906 | 4.9906 | 5.3052 | 5.3052 | 5.8306 |
| (0, 0.208, 0.5) | 4.8313 | 4.9523 | 4.9523 | 5.3054 | 5.3054 | 5.8206 |
| (0, 0.417, 0.458) | 4.8274 | 4.9714 | 4.9714 | 5.3058 | 5.3058 | 5.8512 |
| (0.05, 0.083, 0.25) | 4.5786 | 5.0423 | 5.0423 | 5.4149 | 5.4149 | 5.9697 |
| (0, 0.042, 0.292) | 4.5160 | 5.0412 | 5.0412 | 5.3724 | 5.3724 | 5.9261 |
| (0.025, 0.25, −0.375) | 4.7445 | 5.0010 | 5.0010 | 5.3071 | 5.3071 | 5.9101 |
| (0.025, 0.375, 0.458) | 4.8634 | 4.9575 | 4.9575 | 5.3073 | 5.3073 | 5.8737 |
| (0.05, 0, 0.333) | 4.6310 | 5.0401 | 5.0401 | 5.3563 | 5.3563 | 5.9376 |
| (0, 0.042, −0.458) | 4.7145 | 4.9942 | 4.9942 | 5.3096 | 5.3096 | 5.8123 |
| (0.05, 0.333, 0.333) | 4.7069 | 5.0385 | 5.0385 | 5.3769 | 5.3769 | 5.8833 |
| (0.05, 0.167, 0.5) | 4.7302 | 5.0369 | 5.0369 | 5.3271 | 5.3271 | 5.8768 |
| (0, 0.167, 0.417) | 4.6343 | 5.0368 | 5.0368 | 5.3652 | 5.3652 | 5.8398 |

BoltzTraP2 returned 5.1421 eV for the valence band's top and 5.2060 eV for the conduction band's bottom. Their difference is a gap of 0.064 eV, against 0.000 eV in the run that relaxed the cell, which had rVV10 and other settings, and no Hubbard term. The gap is left as it is, with no hybrid's correction.

A series can swing between its points, so 28 further k-points beside the edges were calculated and kept out of the fit:

| k | V1 calculated | V1 fitted | C1 calculated | C1 fitted |
| --- | --- | --- | --- | --- |
| (0.003, −0.012, 0.326) | 5.0635 | 5.0634 | 5.3191 | 5.3194 |
| (−0.016, −0.009, 0.352) | 5.1055 | 5.1054 | 5.2752 | 5.2755 |
| (−0.01, 0.032, 0.286) | 5.0265 | 5.0272 | 5.3831 | 5.3825 |
| (−0.041, 0.059, 0.371) | 5.0810 | 5.0834 | 5.3222 | 5.3199 |
| (0.003, 0.155, 0.326) | 5.1422 | 5.1421 | 5.3292 | 5.3293 |
| (−0.016, 0.158, 0.352) | 5.1244 | 5.1239 | 5.3348 | 5.3354 |
| (−0.01, 0.199, 0.286) | 5.1299 | 5.1299 | 5.3606 | 5.3607 |
| (−0.041, 0.226, 0.371) | 5.0741 | 5.0767 | 5.3561 | 5.3542 |
| (0.003, 0.155, 0.493) | 4.9443 | 4.9449 | 5.3282 | 5.3280 |
| (−0.016, 0.158, −0.481) | 4.9855 | 4.9854 | 5.2911 | 5.2908 |
| (−0.01, 0.199, 0.453) | 4.9768 | 4.9764 | 5.3568 | 5.3570 |
| (−0.041, 0.226, −0.462) | 5.0134 | 5.0172 | 5.2954 | 5.2941 |
| (0.003, 0.322, 0.159) | 5.0305 | 5.0311 | 5.4013 | 5.4008 |
| (−0.016, 0.325, 0.185) | 5.0643 | 5.0636 | 5.3917 | 5.3926 |
| (−0.01, 0.365, 0.119) | 4.9964 | 4.9961 | 5.3892 | 5.3901 |
| (−0.041, 0.392, 0.205) | 5.0186 | 5.0162 | 5.4266 | 5.4283 |
| (0.003, 0.322, 0.326) | 5.0679 | 5.0675 | 5.4152 | 5.4153 |
| (−0.016, 0.325, 0.352) | 5.0403 | 5.0425 | 5.4146 | 5.4113 |
| (−0.01, 0.365, 0.286) | 5.0511 | 5.0502 | 5.4210 | 5.4204 |
| (−0.041, 0.392, 0.371) | 4.9753 | 4.9839 | 5.3713 | 5.3631 |
| (0.003, 0.322, 0.493) | 4.9865 | 4.9862 | 5.2780 | 5.2786 |
| (−0.016, 0.325, −0.481) | 5.0382 | 5.0372 | 5.2368 | 5.2365 |
| (−0.01, 0.365, 0.453) | 4.9438 | 4.9437 | 5.3308 | 5.3303 |
| (−0.041, 0.392, −0.462) | 4.9789 | 4.9872 | 5.2928 | 5.2891 |
| (0.003, 0.488, 0.493) | 5.0751 | 5.0756 | 5.2171 | 5.2166 |
| (−0.016, 0.491, −0.481) | 5.0519 | 5.0505 | 5.2326 | 5.2333 |
| (−0.01, −0.468, 0.453) | 5.0269 | 5.0267 | 5.2640 | 5.2639 |
| (−0.041, −0.441, −0.462) | 4.9635 | 4.9652 | 5.2988 | 5.3000 |

Over all the bands, weighted by how near each level is to its edge, the root mean square miss is 1.9 meV. The series overshoots the calculated edges by 1 meV at most.

### Valleys and band edges

A valley is a minimum of a band's distance from the gap. Minima with a barrier of under 15 meV between them count as one valley, which is placed at a point of symmetry if it holds one, and its depth is that of its lowest point. These lie within 0.3 eV of their edge. Copies are those that symmetry makes, less any that are joined in that way, and more copies or bands hold more carriers at the same energy. Each band here holds one electron to a cell, since the two spins are counted apart.

| Carriers | k | Depth (eV) | Copies | Bands |
| --- | --- | --- | --- | --- |
| holes | (0, 0.146, 0.333) | 0.000 | 2 | 2 |
| holes | (0.021, 0.333, 0.479) | 0.279 | 2 | 2 |
| electrons | (0, 0.5, 0.5) | 0.000 | 1 | 2 |
| electrons | (0, 0.5, 0) | 0.149 | 1 | 2 |

The highest valence band is 1.13 eV wide among the calculated points, and the lowest conduction band 0.96 eV.

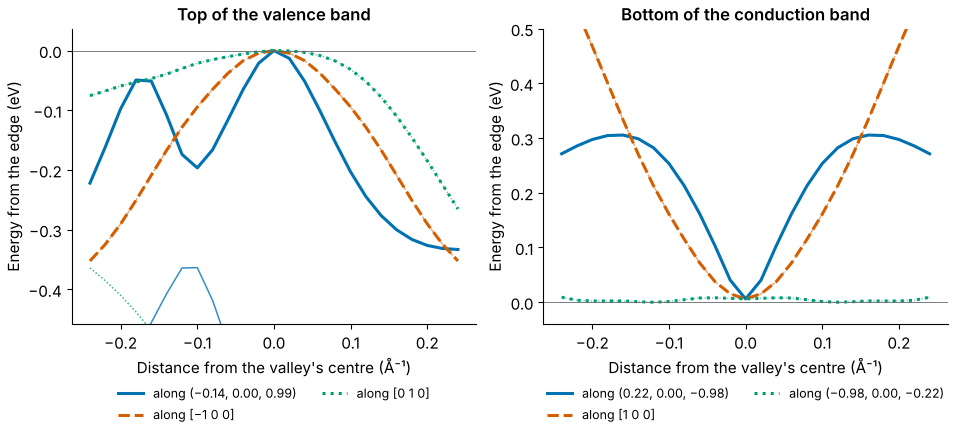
The interpolated bands of MnAsTe4F (S1) near each edge, in r²SCAN+U, along the three principal axes of that side's conductivity. Thick lines are the band at the edge, and thin ones any of the next three that come into view. The two panels have their own scales.

The band at the holes' edge, in eV from that edge, through k = (0, 0.146, 0.333):

| Distance (Å⁻¹) | Along (−0.14, 0.00, 0.99) | Along [−1 0 0] | Along [0 1 0] |
| --- | --- | --- | --- |
| −0.24 | −0.2220 | −0.3524 | −0.0755 |
| −0.22 | −0.1615 | −0.3245 | −0.0677 |
| −0.20 | −0.0975 | −0.2904 | −0.0593 |
| −0.18 | −0.0493 | −0.2510 | −0.0529 |
| −0.16 | −0.0512 | −0.2088 | −0.0470 |
| −0.14 | −0.1082 | −0.1670 | −0.0395 |
| −0.12 | −0.1738 | −0.1285 | −0.0301 |
| −0.10 | −0.1965 | −0.0946 | −0.0214 |
| −0.08 | −0.1661 | −0.0649 | −0.0152 |
| −0.06 | −0.1160 | −0.0380 | −0.0103 |
| −0.04 | −0.0647 | −0.0169 | −0.0058 |
| −0.02 | −0.0213 | −0.0044 | −0.0020 |
| 0.00 | −0.0001 | −0.0001 | −0.0001 |
| 0.02 | −0.0131 | −0.0044 | −0.0005 |
| 0.04 | −0.0515 | −0.0169 | −0.0031 |
| 0.06 | −0.1010 | −0.0380 | −0.0084 |
| 0.08 | −0.1536 | −0.0649 | −0.0175 |
| 0.10 | −0.2033 | −0.0946 | −0.0317 |
| 0.12 | −0.2447 | −0.1285 | −0.0518 |
| 0.14 | −0.2766 | −0.1670 | −0.0782 |
| 0.16 | −0.3002 | −0.2088 | −0.1099 |
| 0.18 | −0.3164 | −0.2510 | −0.1459 |
| 0.20 | −0.3264 | −0.2904 | −0.1847 |
| 0.22 | −0.3315 | −0.3245 | −0.2250 |
| 0.24 | −0.3332 | −0.3524 | −0.2653 |

Its rise is its mean move away from the gap at ±0.04 Å⁻¹, and a parabola has m/mₑ = 3.81 eV Å² × k² over that rise. These masses are the fitted series' at this one point, and the next section's average over all the warm carriers.

| Along | Rise (meV) | Mass (mₑ) |
| --- | --- | --- |
| (−0.14, 0.00, 0.99) | 58.00 | 0.11 |
| [−1 0 0] | 16.80 | 0.36 |
| [0 1 0] | 4.35 | 1.4 |

The band at the electrons' edge, in eV from that edge, through k = (0, 0.5, 0.5):

| Distance (Å⁻¹) | Along (0.22, 0.00, −0.98) | Along [1 0 0] | Along (−0.98, 0.00, −0.22) |
| --- | --- | --- | --- |
| −0.24 | 0.2713 | 0.5937 | 0.0091 |
| −0.22 | 0.2856 | 0.5327 | 0.0036 |
| −0.20 | 0.2974 | 0.4678 | 0.0022 |
| −0.18 | 0.3046 | 0.4006 | 0.0023 |
| −0.16 | 0.3055 | 0.3337 | 0.0024 |
| −0.14 | 0.2987 | 0.2702 | 0.0009 |
| −0.12 | 0.2821 | 0.2125 | 0.0000 |
| −0.10 | 0.2535 | 0.1611 | 0.0012 |
| −0.08 | 0.2127 | 0.1149 | 0.0046 |
| −0.06 | 0.1619 | 0.0720 | 0.0077 |
| −0.04 | 0.1033 | 0.0376 | 0.0081 |
| −0.02 | 0.0402 | 0.0153 | 0.0071 |
| 0.00 | 0.0060 | 0.0060 | 0.0060 |
| 0.02 | 0.0402 | 0.0153 | 0.0071 |
| 0.04 | 0.1033 | 0.0376 | 0.0081 |
| 0.06 | 0.1619 | 0.0720 | 0.0077 |
| 0.08 | 0.2127 | 0.1149 | 0.0046 |
| 0.10 | 0.2535 | 0.1611 | 0.0012 |
| 0.12 | 0.2821 | 0.2125 | 0.0000 |
| 0.14 | 0.2987 | 0.2702 | 0.0009 |
| 0.16 | 0.3055 | 0.3337 | 0.0024 |
| 0.18 | 0.3046 | 0.4006 | 0.0023 |
| 0.20 | 0.2974 | 0.4678 | 0.0022 |
| 0.22 | 0.2856 | 0.5327 | 0.0036 |
| 0.24 | 0.2713 | 0.5937 | 0.0091 |

Its rises and masses are found in the same way.

| Along | Rise (meV) | Mass (mₑ) |
| --- | --- | --- |
| (0.22, 0.00, −0.98) | 97.30 | 0.063 |
| [1 0 0] | 31.60 | 0.19 |
| (−0.98, 0.00, −0.22) | 2.10 | 2.9 |

### Effective masses

The mass that counts for conduction averages over every valley and band that the carriers occupy. With one time τ between collisions, σ = ne²τ/m, so the calculated σ/τ and n give the tensor 1/m without any knowledge of τ.

For holes at 300 K, BoltzTraP2 returned these densities and conductivities, with σ/τ in 10¹⁶ S/(m s):

| Fermi level into the band (eV) | Holes per cm³ | xx | xy | xz | yy | yz | zz |
| --- | --- | --- | --- | --- | --- | --- | --- |
| −0.190 | 1.13×10¹⁶ | 0.0270 | 0.0000 | −0.0231 | 0.0771 | 0.0000 | 0.1872 |
| −0.170 | 2.45×10¹⁶ | 0.0586 | 0.0000 | −0.0502 | 0.1671 | 0.0000 | 0.4058 |
| −0.150 | 5.31×10¹⁶ | 0.1271 | 0.0000 | −0.1087 | 0.3621 | 0.0000 | 0.8790 |
| −0.130 | 1.15×10¹⁷ | 0.2752 | 0.0000 | −0.2352 | 0.7843 | 0.0000 | 1.9027 |
| −0.110 | 2.49×10¹⁷ | 0.5953 | 0.0000 | −0.5084 | 1.6964 | 0.0000 | 4.1122 |
| −0.090 | 5.37×10¹⁷ | 1.2842 | 0.0000 | −1.0953 | 3.6607 | 0.0000 | 8.8572 |
| −0.070 | 1.15×10¹⁸ | 2.7556 | 0.0000 | −2.3430 | 7.8589 | 0.0000 | 18.9408 |
| −0.050 | 2.45×10¹⁸ | 5.8476 | 0.0000 | −4.9409 | 16.6968 | 0.0000 | 39.9144 |
| −0.030 | 5.09×10¹⁸ | 12.1462 | 0.0000 | −10.1361 | 34.7698 | 0.0000 | 81.7664 |
| −0.010 | 1.02×10¹⁹ | 24.3014 | 0.0000 | −19.8217 | 69.9438 | 0.0000 | 159.4760 |
| +0.010 | 1.95×10¹⁹ | 45.9587 | 0.0000 | −36.1022 | 133.7390 | 0.0000 | 289.1960 |
| +0.030 | 3.49×10¹⁹ | 81.0191 | 0.0000 | −60.2327 | 240.4930 | 0.0000 | 479.6280 |
| +0.050 | 5.85×10¹⁹ | 132.7190 | 0.0000 | −91.6443 | 405.7260 | 0.0000 | 725.0880 |
| +0.070 | 9.23×10¹⁹ | 203.2910 | 0.0000 | −127.6930 | 641.8040 | 0.0000 | 1004.3400 |

Between those rows, the 3.7×10¹⁸ holes per cm³ of a net doping of 10¹⁷ have this σ/τ, in the same unit:

```
    8.8969     0.0000    -7.4708
    0.0000    25.4354     0.0000
   -7.4708     0.0000    60.3094
```

Dividing by ne²/mₑ = 10.50, also in that unit, gives 1/m in 1/mₑ:

```
    0.847     0.000    -0.712
    0.000     2.423     0.000
   -0.712     0.000     5.745
```

Its principal masses are 0.17 along (−0.14, 0.00, 0.99), 0.41 along [−1 0 0] and 1.3 along [0 −1 0]. The conductivity mass of grains side by side is their harmonic mean, 0.333 mₑ. The Fermi level lies 0.039 eV from the edge, inside the gap, where one parabolic band of free electrons would hold 5.24×10¹⁸ per cm³. The density-of-states mass is therefore (3.73×10¹⁸/5.24×10¹⁸)^(2/3) = 0.797 mₑ.

With four different tenths of the k-points left out of the fit, though never the two at the edges, the conductivity mass is 0.3346, 0.3331, 0.3366 and 0.3339. Its largest change, 0.0038 mₑ, is taken as the error from the sampling.

For electrons at 300 K, BoltzTraP2 returned these densities and conductivities, with σ/τ in 10¹⁶ S/(m s):

| Fermi level into the band (eV) | Electrons per cm³ | xx | xy | xz | yy | yz | zz |
| --- | --- | --- | --- | --- | --- | --- | --- |
| −0.174 | 1.29×10¹⁶ | 0.0263 | 0.0000 | −0.0870 | 0.1563 | 0.0000 | 0.3932 |
| −0.154 | 2.79×10¹⁶ | 0.0570 | 0.0000 | −0.1885 | 0.3386 | 0.0000 | 0.8518 |
| −0.134 | 6.03×10¹⁶ | 0.1234 | 0.0000 | −0.4080 | 0.7333 | 0.0000 | 1.8438 |
| −0.114 | 1.31×10¹⁷ | 0.2668 | 0.0000 | −0.8818 | 1.5857 | 0.0000 | 3.9840 |
| −0.094 | 2.82×10¹⁷ | 0.5748 | 0.0000 | −1.8988 | 3.4198 | 0.0000 | 8.5776 |
| −0.074 | 6.05×10¹⁷ | 1.2300 | 0.0000 | −4.0585 | 7.3329 | 0.0000 | 18.3261 |
| −0.054 | 1.28×10¹⁸ | 2.5955 | 0.0000 | −8.5425 | 15.5379 | 0.0000 | 38.5386 |
| −0.034 | 2.67×10¹⁸ | 5.3291 | 0.0000 | −17.4488 | 32.1747 | 0.0000 | 78.5692 |
| −0.014 | 5.37×10¹⁸ | 10.4297 | 0.0000 | −33.7912 | 63.9905 | 0.0000 | 151.5680 |
| +0.006 | 1.02×10¹⁹ | 18.9980 | 0.0000 | −60.3370 | 119.8370 | 0.0000 | 268.6120 |
| +0.026 | 1.81×10¹⁹ | 31.7121 | 0.0000 | −97.3574 | 208.7180 | 0.0000 | 427.6420 |
| +0.046 | 2.99×10¹⁹ | 48.5863 | 0.0000 | −141.7440 | 338.8600 | 0.0000 | 609.2740 |
| +0.066 | 4.67×10¹⁹ | 69.3609 | 0.0000 | −188.9400 | 519.5140 | 0.0000 | 787.0320 |
| +0.086 | 6.95×10¹⁹ | 93.9952 | 0.0000 | −235.2270 | 762.2770 | 0.0000 | 940.7360 |
| +0.106 | 9.92×10¹⁹ | 122.6850 | 0.0000 | −278.0300 | 1077.2400 | 0.0000 | 1062.6900 |

Between those rows, the 3.7×10¹⁸ electrons per cm³ of a net doping of 10¹⁷ have this σ/τ, in the same unit:

```
    7.3483     0.0000   -23.9617
    0.0000    44.6509     0.0000
  -23.9617     0.0000   107.7346
```

Dividing by ne²/mₑ = 10.49, also in that unit, gives 1/m in 1/mₑ:

```
    0.700     0.000    -2.283
    0.000     4.255     0.000
   -2.283     0.000    10.266
```

Its principal masses are 0.093 along (−0.22, 0.00, 0.98), 0.24 along [−1 0 0] and 5.5 along (0.98, 0.00, 0.22). The conductivity mass of grains side by side is their harmonic mean, 0.197 mₑ. The Fermi level lies 0.024 eV from the edge, inside the gap, where one parabolic band of free electrons would hold 8.62×10¹⁸ per cm³. The density-of-states mass is therefore (3.72×10¹⁸/8.62×10¹⁸)^(2/3) = 0.571 mₑ.

With four different tenths of the k-points left out of the fit, though never the two at the edges, the conductivity mass is 0.2003, 0.1988, 0.2001 and 0.1993. Its largest change, 0.0032 mₑ, is taken as the error from the sampling. BoltzTraP2's four fits and sums, for both carriers, took 51 s on 4 CPUs (Intel Xeon).

Hotter carriers reach further from the edge, where a band is no longer a parabola and other valleys begin:

| Carriers | T (K) | Lightest | Middle | Heaviest | Conductivity mass | Density-of-states mass |
| --- | --- | --- | --- | --- | --- | --- |
| holes | 300 | 0.171 | 0.413 | 1.34 | 0.333 | 0.797 |
| holes | 600 | 0.358 | 0.502 | 1.57 | 0.554 | 1.08 |
| holes | 900 | 0.655 | 0.683 | 1.91 | 0.854 | 1.32 |
| electrons | 300 | 0.0927 | 0.235 | 5.46 | 0.197 | 0.571 |
| electrons | 600 | 0.225 | 0.270 | 5.51 | 0.361 | 0.711 |
| electrons | 900 | 0.314 | 0.426 | 5.92 | 0.526 | 0.816 |

### The undoped crystal

A band holds carriers as N = 2(m kT/2πħ²)^(3/2) levels at its edge would, with m the density-of-states mass above. Heat then excites nᵢ = √(N_c N_v) exp(−E_g/2kT) of each kind. The gap is 0.064 eV, as these bands have it, and is kept at its value for atoms at rest.

| T (K) | N_c (per cm³) | N_v (per cm³) | E_g/2kT | nᵢ (per cm³) | Fermi level above the valence top (eV) |
| --- | --- | --- | --- | --- | --- |
| 300 | 1.08×10¹⁹ | 1.78×10¹⁹ | 1.23 | 4.05×10¹⁸ | 0.038 |
| 600 | 4.25×10¹⁹ | 7.95×10¹⁹ | 0.62 | 3.14×10¹⁹ | 0.048 |
| 900 | 9.61×10¹⁹ | 1.98×10²⁰ | 0.41 | 9.14×10¹⁹ | 0.060 |

### The Hall effect

With one kind of carrier alone, a Hall measurement gives n/r in place of the carriers' density n. With one time between collisions, the factor r is 1 for a single parabolic band, and departs from it where bands are warped or where light and heavy carriers conduct together. The sums were taken on a mesh of 125×55×55. For each carrier, S is the sum of v²(−∂f/∂E) along an axis, in 1/mₑ, and A is that of the slopes times the band's curvature in the plane of two axes, in 1/mₑ². For a field along axis 3, r₃ = A₁₂/(S₁S₂), and likewise for the others. None is given where the carriers would have to move along an axis with a mass over 3, since they would hop. A time that changes with energy would raise r. The fit and these sums took 34 s on 16 CPUs (Intel Xeon @ 2.80GHz).

For holes, axes 1, 2 and 3 lie along (−0.14, 0.00, 0.99), [−1 0 0] and [0 −1 0].

| T (K) | Per cm³ | S₁ | S₂ | S₃ | A₂₃ | A₁₃ | A₁₂ | r₁ | r₂ | r₃ |
| --- | --- | --- | --- | --- | --- | --- | --- | --- | --- | --- |
| 300 | 10¹⁷ | 5.978 | 2.421 | 0.7470 | 1.257 | 2.764 | 11.20 | 0.69 | 0.62 | 0.77 |
| 300 | 10¹⁹ | 5.641 | 2.427 | 0.7447 | 1.203 | 2.488 | 10.14 | 0.67 | 0.59 | 0.74 |
| 300 | 10²⁰ | 3.831 | 2.467 | 0.7030 | 0.8549 | 1.232 | 4.488 | 0.49 | 0.46 | 0.47 |
| 600 | 10¹⁷ | 3.007 | 2.023 | 0.6482 | 0.6186 | 1.046 | 3.473 | 0.47 | 0.54 | 0.57 |
| 600 | 10¹⁹ | 2.920 | 2.011 | 0.6453 | 0.6000 | 0.9970 | 3.250 | 0.46 | 0.53 | 0.55 |
| 600 | 10²⁰ | 2.314 | 1.899 | 0.6215 | 0.4624 | 0.6819 | 1.780 | 0.39 | 0.48 | 0.41 |
| 900 | 10¹⁷ | 1.701 | 1.527 | 0.5533 | 0.2847 | 0.4802 | 1.204 | 0.34 | 0.52 | 0.46 |
| 900 | 10¹⁹ | 1.673 | 1.519 | 0.5516 | 0.2778 | 0.4670 | 1.148 | 0.33 | 0.52 | 0.45 |
| 900 | 10²⁰ | 1.453 | 1.444 | 0.5374 | 0.2225 | 0.3686 | 0.7361 | 0.29 | 0.48 | 0.35 |

For electrons, axes 1, 2 and 3 lie along (−0.22, 0.00, 0.98), [−1 0 0] and (0.98, 0.00, 0.22).

| T (K) | Per cm³ | S₁ | S₂ | S₃ | A₂₃ | A₁₃ | A₁₂ | r₃ |
| --- | --- | --- | --- | --- | --- | --- | --- | --- |
| 300 | 10¹⁷ | 11.36 | 4.312 | 0.1856 | 0.7248 | 2.106 | 44.91 | 0.92 |
| 300 | 10¹⁹ | 9.855 | 4.175 | 0.1805 | 0.6386 | 1.725 | 35.55 | 0.86 |
| 300 | 10²⁰ | 4.044 | 3.851 | 0.1749 | 0.3790 | 0.4401 | 8.022 | 0.52 |
| 600 | 10¹⁷ | 5.327 | 3.781 | 0.1842 | 0.4532 | 0.7403 | 15.91 | 0.79 |
| 600 | 10¹⁹ | 4.957 | 3.749 | 0.1842 | 0.4368 | 0.6572 | 14.17 | 0.76 |
| 600 | 10²⁰ | 2.990 | 3.548 | 0.1875 | 0.3585 | 0.2272 | 6.160 | 0.58 |
| 900 | 10¹⁷ | 3.084 | 3.324 | 0.1752 | 0.3305 | 0.2872 | 7.547 | 0.74 |
| 900 | 10¹⁹ | 2.961 | 3.305 | 0.1750 | 0.3245 | 0.2615 | 7.059 | 0.72 |
| 900 | 10²⁰ | 2.167 | 3.148 | 0.1728 | 0.2829 | 0.1002 | 4.173 | 0.61 |

### Limits

A mass's error bar is its largest change when a tenth of the k-points is left out of the fit. That covers the sampling alone, and not the functional or the model. Along (0.98, 0.00, 0.22) the electrons' mass is over 3, so their motion that way would be by hopping, and band transport's values along it aren't to be believed. Heat excites so many carriers across this gap that a net doping of 10¹⁷ means 3.7×10¹⁸ holes or 3.7×10¹⁸ electrons per cm³ at 300 K, and the masses are for those. Any open shell's filling is the one in which the run settled, and wasn't compared with others. No Boltzmann mobility is given. Moments that heat has disordered would scatter the carriers and change their bands, which this calculation leaves out. Whether the crystal can be doped is a question for its defects.
